# Inelastic neutron scattering: RbYbAu3, polymorph S2

The nominal charges in RbYbAu3 are Rb +1, Yb +2 and Au -1.

The phonons here are calculated in the learned interatomic potential that was used for the structure search.

A neutron that creates a phonon loses that phonon's energy, so the scattering at each momentum transfer Q maps the spectrum. For one mode of angular frequency ω and eigenvector e, the strength is |Σ b·exp(−Q·U·Q/2)·(Q·e)/√m|²·(n + 1)·ħ/(2ω). Σ runs over the primitive cell's N atoms, b is the natural element's coherent scattering length in pymatgen's table, U the atom's mean square displacement, m its mass and n the mode's occupation. The dynamical matrix is taken at Q with the atoms' positions in its phases, so e already holds the phase factor through which the atoms interfere. S(Q, E) is the sum of the strengths in an energy bin, averaged over the directions of Q, and divided by N and by the bin's width. Modes under 0.1 THz are left out.

## Polymorph S2

The phonons are the learned potential's, from a supercell of 1380 atoms. In each of 40 shells of Q, 0.25 1/Å thick, 100 vectors were drawn at random. The table gives S(Q, E) in thousandths of fm² per meV and atom, averaged over ranges of Q in 1/Å. Empty rows are skipped. Below the optical modes the scattering comes from few of the vectors, and is the least sure. Warming fills the low modes, but its thermal factor also weakens every one-phonon line, so the warm spectrum can lie under the cold one at high energies.

| Energy (meV) | 20 K, Q 0 to 2 | 20 K, Q 2 to 4 | 20 K, Q 4 to 6 | 20 K, Q 6 to 8 | 20 K, Q 8 to 10 | 300 K, Q 2 to 10 |
| --- | --- | --- | --- | --- | --- | --- |
| 0.0 to 0.5 | 0.3 | 11.0 | 248.7 | 158.3 | 4.9 | 892.2 |
| 0.5 to 0.9 | 6.8 | 31.5 | 179.5 | 391.9 | 750.7 | 1569.7 |
| 0.9 to 1.4 | 2.9 | 95.0 | 144.7 | 329.1 | 297.1 | 1280.5 |
| 1.4 to 1.9 | 2.0 | 48.8 | 103.5 | 149.3 | 484.6 | 792.8 |
| 1.9 to 2.4 | 1.8 | 43.2 | 96.7 | 155.0 | 411.8 | 672.9 |
| 2.4 to 2.8 | 2.1 | 50.7 | 107.3 | 242.4 | 318.6 | 647.1 |
| 2.8 to 3.3 | 4.3 | 146.4 | 285.9 | 657.3 | 1088.7 | 1633.7 |
| 3.3 to 3.8 | 16.3 | 261.1 | 680.3 | 1249.1 | 2011.0 | 2852.2 |
| 3.8 to 4.2 | 3.5 | 63.3 | 155.1 | 249.7 | 459.5 | 644.1 |
| 4.2 to 4.7 | 6.2 | 52.2 | 189.1 | 296.6 | 490.9 | 636.2 |
| 4.7 to 5.2 | 9.2 | 150.8 | 424.7 | 712.1 | 1198.3 | 1403.2 |
| 5.2 to 5.7 | 13.6 | 153.3 | 494.1 | 779.3 | 1200.9 | 1354.4 |
| 5.7 to 6.1 | 9.5 | 134.6 | 378.7 | 660.6 | 1057.5 | 1143.5 |
| 6.1 to 6.6 | 16.8 | 112.6 | 349.5 | 509.0 | 814.8 | 748.7 |
| 6.6 to 7.1 | 19.8 | 128.9 | 351.9 | 632.8 | 913.3 | 672.3 |
| 7.1 to 7.6 | 9.6 | 67.8 | 160.9 | 301.4 | 405.8 | 290.5 |
| 7.6 to 8.0 | 8.2 | 50.2 | 123.1 | 210.3 | 319.6 | 212.7 |
| 8.0 to 8.5 | 14.1 | 110.4 | 274.7 | 522.0 | 679.7 | 473.0 |
| 8.5 to 9.0 | 7.6 | 65.1 | 138.6 | 308.1 | 446.7 | 313.7 |
| 9.0 to 9.4 | 8.8 | 108.7 | 267.2 | 471.1 | 682.4 | 496.2 |
| 9.4 to 9.9 | 15.2 | 128.5 | 308.6 | 607.0 | 912.5 | 678.9 |
| 9.9 to 10.4 | 15.8 | 136.1 | 364.5 | 659.1 | 1038.0 | 803.7 |
| 10.4 to 10.9 | 8.3 | 69.7 | 179.6 | 341.2 | 542.8 | 418.9 |
| 10.9 to 11.3 | 13.5 | 79.1 | 226.1 | 398.3 | 581.3 | 464.6 |
| 11.3 to 11.8 | 15.5 | 77.5 | 199.3 | 451.6 | 651.6 | 477.8 |
| 11.8 to 12.3 | 11.0 | 51.0 | 138.7 | 253.8 | 418.0 | 293.4 |
| 12.3 to 12.7 | 7.2 | 44.9 | 109.6 | 197.4 | 322.4 | 223.3 |
| 12.7 to 13.2 | 5.9 | 27.8 | 84.9 | 159.3 | 252.9 | 168.3 |
| 13.2 to 13.7 | 8.8 | 46.2 | 115.3 | 229.2 | 330.6 | 227.3 |
| 13.7 to 14.2 | 1.1 | 3.1 | 7.3 | 17.5 | 26.0 | 15.8 |
| 14.2 to 14.6 | 2.2 | 7.6 | 17.2 | 36.1 | 56.3 | 34.2 |
| 14.6 to 15.1 | 3.9 | 19.7 | 53.3 | 75.5 | 136.4 | 81.8 |
| 15.1 to 15.6 | 4.7 | 21.7 | 52.9 | 118.5 | 147.0 | 95.8 |
| 15.6 to 16.0 | 6.8 | 23.4 | 49.5 | 134.0 | 188.2 | 107.6 |
| 16.0 to 16.5 | 5.3 | 17.7 | 44.5 | 91.1 | 137.4 | 78.5 |
| 16.5 to 17.0 | 4.6 | 13.2 | 43.9 | 81.4 | 119.0 | 68.2 |
| 17.0 to 17.5 | 9.6 | 36.0 | 93.8 | 163.6 | 271.9 | 142.8 |
| 17.5 to 17.9 | 4.8 | 19.7 | 49.8 | 82.0 | 139.4 | 75.8 |
| 17.9 to 18.4 | 1.7 | 7.5 | 16.3 | 24.6 | 47.5 | 25.0 |

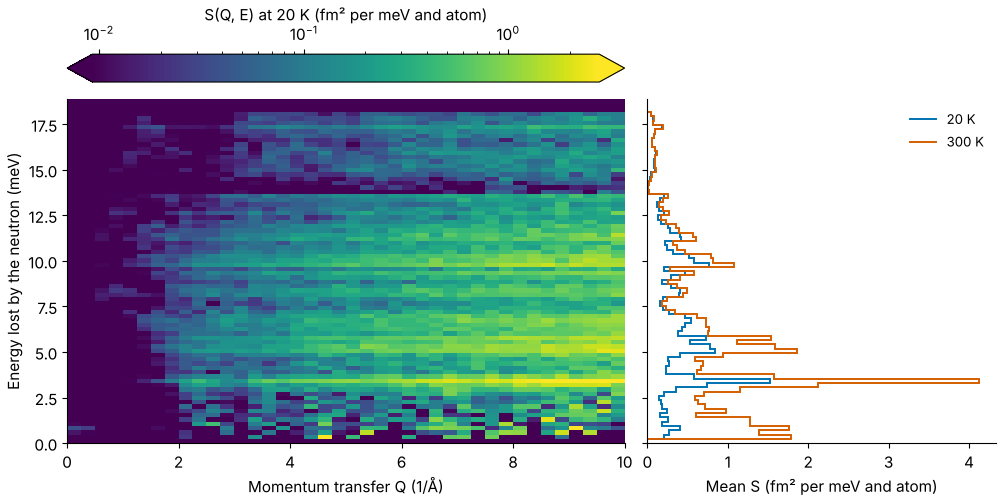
The coherent one-phonon scattering by a powder of S2 at 20 K (left, on a logarithmic scale), and its mean over Q from 2 to 10 1/Å at two temperatures (right). The speckle comes from sampling 100 vectors in each shell of Q.

These are the peaks of the mean spectrum at 20 K. A peak is a bin, 0.24 meV wide, that stands over three combined standard errors above the dip between it and any higher one. The search starts after the first bin that lies wholly above 0.1 THz, and at most the ten highest are listed.

| Energy (meV) | THz | S (fm² per meV and atom) | Standard error of S over ten batches of directions |
| --- | --- | --- | --- |
| 3.4 | 0.83 | 1.5212 | ±0.0465 |
| 5.1 | 1.23 | 0.8404 | ±0.0417 |
| 5.8 | 1.40 | 0.7320 | ±0.0180 |
| 6.7 | 1.63 | 0.5452 | ±0.0220 |
| 8.4 | 2.03 | 0.4054 | ±0.0166 |
| 9.3 | 2.25 | 0.4702 | ±0.0171 |
| 9.8 | 2.37 | 0.7716 | ±0.0320 |
| 11.2 | 2.71 | 0.4204 | ±0.0126 |
| 12.6 | 3.05 | 0.2083 | ±0.0181 |
| 13.6 | 3.28 | 0.2040 | ±0.0119 |

## Limits

As a test, six supercells were drawn from the harmonic phonons' own distribution of displacements, with zero-point motion. This is the rms force that the harmonic constants miss in them, as a share of the whole, at the first of 100, 300 and 600 K where it passes 40%. The test's supercell is smaller than the phonons', and has harmonic constants of its own. A large share need not shift an element's mean frequency much.

| T (K) | All atoms of S2 | Rb | Yb | Au |
| --- | --- | --- | --- | --- |
| 600 | 58% | 48% | 41% | 61% |

The bars cover the sampling alone. Incoherent scattering, absorption, scattering by several phonons and the modes' widths are left out, as is which Q and E an instrument can reach. With the force constants interpolated between the supercell's own wave vectors, S2 has imaginary modes down to 0.03i THz, which are left out of any sum that meets them. They may be artefacts of that interpolation. In S2 58% of the rms force at 600 K isn't harmonic, so its values at that temperature and above are rough. No separate long-range electric term is added to the phonons, so the splitting of longitudinal from transverse optical modes is missing at Γ and rough near it.


Relaxed in the learned potential, S2 has the same structure as S17, with no atom over 0.02 Å from its counterpart. So these values
  are that one structure's, and can't tell those polymorphs apart.